# The vibrations of Ba2Ge3Br16

The nominal charges in Ba2Ge3Br16 are Ba +2, Ge +4 and Br -1. These are the harmonic vibrations of its low states, in a learned interatomic potential.

## S1, at 0.0 meV/atom

Harmonic phonons, in a supercell of 84 atoms: the mean frequency is 3.52 THz and the highest 10.46 THz.
This small supercell only interpolates most wave vectors, so imaginary modes in it are weak evidence of instability. They came out at q = (0, 0.5, 0.5), 0.56i THz (its cell is too large to follow); q = (0, 0.5, 0), 0.56i THz (its cell is too large to follow); q = (0.5, 0, 0.5), 0.36i THz (its cell is too large to follow).
On the mesh, 0.4% of the modes came out below 0.3i THz. Imaginary modes count as real in what follows.
The zero-point energy is 21.9 meV/atom. The vibrational free energy is -70.7 meV/atom at 300 K and -472.3 at 900 K, with entropies of 5.87 and 9.11 k per atom.

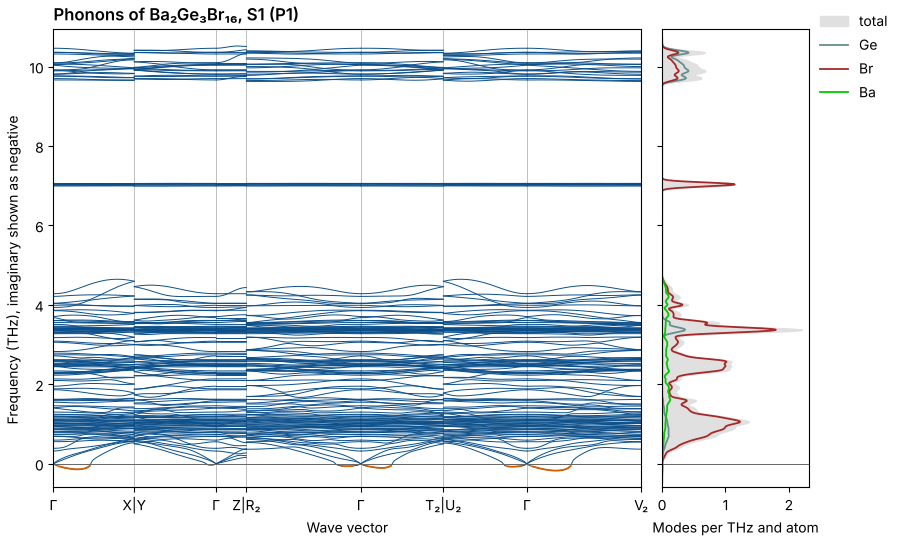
The phonon dispersion of S1, the lowest state, and its density of states by element, from finite displacements in a supercell of 336 atoms in the learned potential, with no splitting of longitudinal and transverse optical modes at Γ. A branch dips to 0.17i THz, but only where it is interpolated: at the wave vectors that the supercell holds, none is imaginary. The search's smaller supercell had given 0.56i THz at q = (0, 0.5, 0.5), which this one doesn't bear out. The top tenth of the frequency range, which ends near 10.5 THz, is 61% Ge and 39% Br by kinetic energy, and the lowest 15% of the modes are 84% Br.

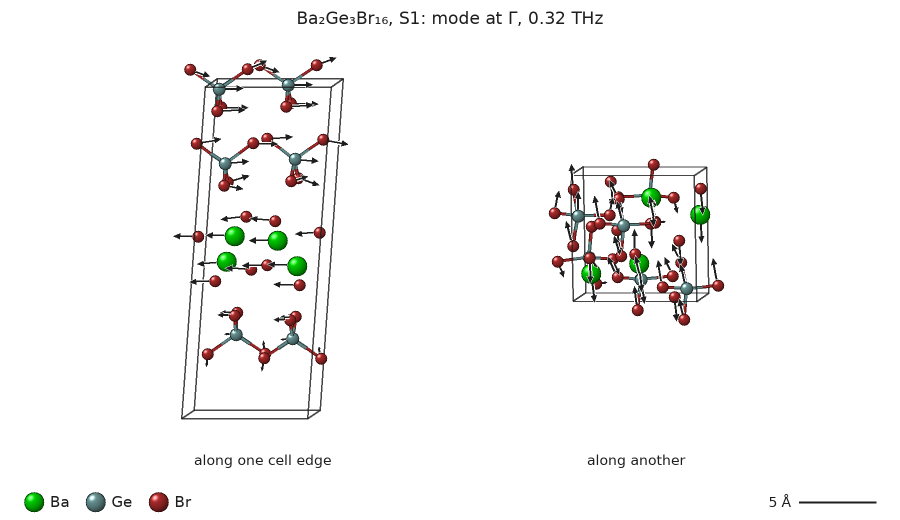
The lowest optical mode at Γ, in S1: 0.32 THz (11 cm⁻¹). By kinetic energy it is 71% Br and 19% Ba. The arrows give the atoms' displacements, much enlarged and seen along two edges of the cell. Those under 15% of the largest are left out.

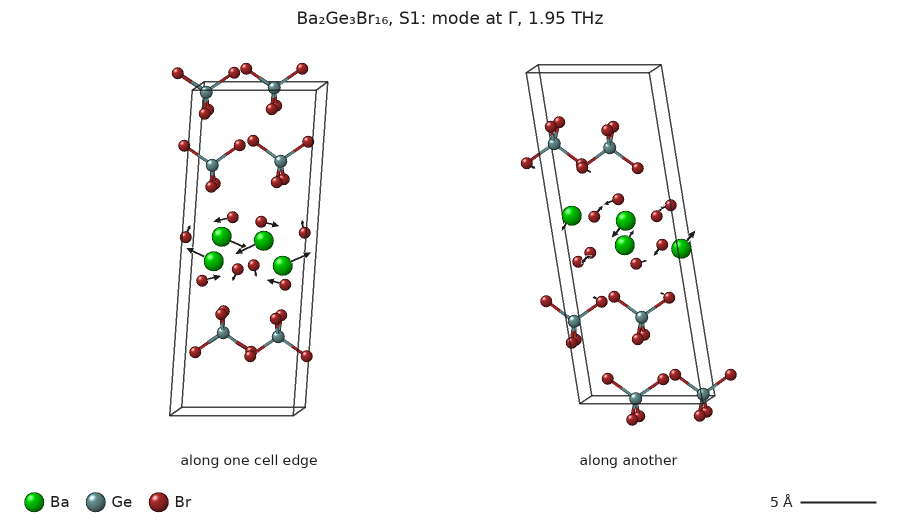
The mode at Γ in which Ba carries most of the motion, in S1: 1.95 THz (65 cm⁻¹). By kinetic energy it is 70% Ba and 29% Br. The arrows give the atoms' displacements, much enlarged and seen along two edges of the cell. Those under 15% of the largest are left out.

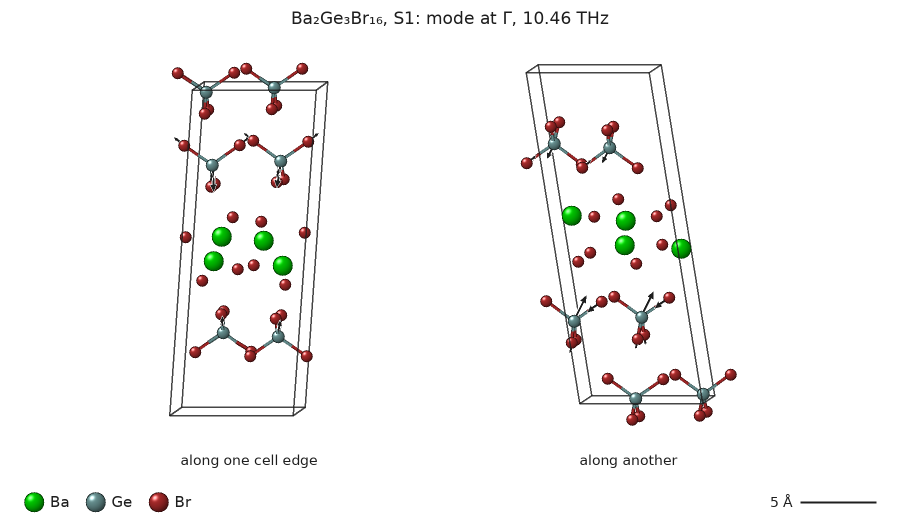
The highest mode at Γ, in S1: 10.46 THz (349 cm⁻¹). By kinetic energy it is 63% Ge and 37% Br. The arrows give the atoms' displacements, much enlarged and seen along two edges of the cell. Those under 15% of the largest are left out.

## S2, at +0.1 meV/atom

Harmonic phonons, in a supercell of 84 atoms: the mean frequency is 3.51 THz and the highest 10.40 THz.
This small supercell only interpolates most wave vectors, so imaginary modes in it are weak evidence of instability. They came out at q = (0.5, 0, 0), 0.46i THz (its cell is too large to follow); q = (0.5, 0, 0.5), 0.46i THz (its cell is too large to follow); q = (0, 0.5, 0), 0.39i THz (its cell is too large to follow); q = (0, 0.5, 0.5), 0.37i THz (its cell is too large to follow).
On the mesh, 0.5% of the modes came out below 0.3i THz. Imaginary modes count as real in what follows.
The zero-point energy is 21.8 meV/atom. The vibrational free energy is -72.0 meV/atom at 300 K and -476.2 at 900 K, with entropies of 5.92 and 9.16 k per atom.

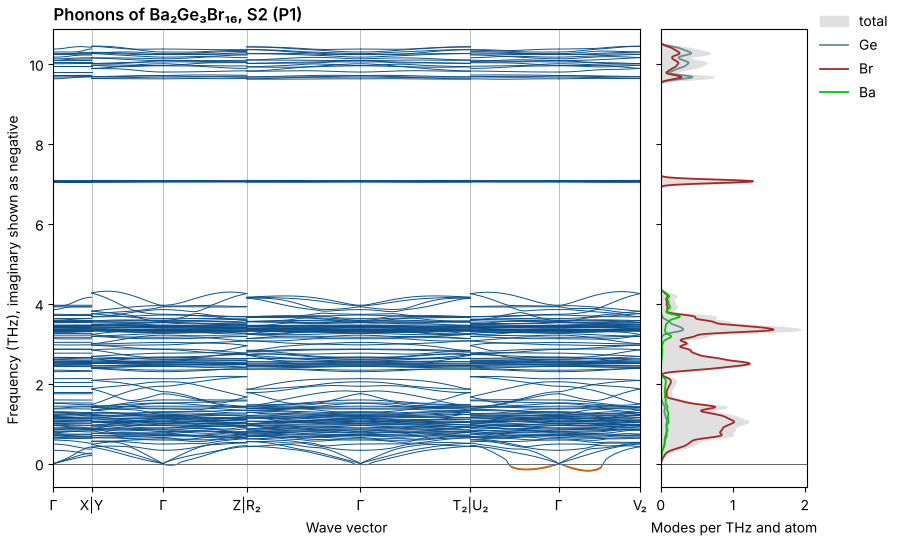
The phonon dispersion of S2, at +0.1 meV/atom, and its density of states by element, from finite displacements in a supercell of 336 atoms in the learned potential, with no splitting of longitudinal and transverse optical modes at Γ. A branch dips to 0.18i THz, but only where it is interpolated: at the wave vectors that the supercell holds, none is imaginary. The search's smaller supercell had given 0.46i THz at q = (0.5, 0, 0), which this one doesn't bear out. The top tenth of the frequency range, which ends near 10.5 THz, is 61% Ge and 39% Br by kinetic energy, and the lowest 15% of the modes are 82% Br.

## S3, at +1.5 meV/atom

Harmonic phonons, in a supercell of 84 atoms: the mean frequency is 3.54 THz and the highest 10.45 THz.
This small supercell only interpolates most wave vectors, so imaginary modes in it are weak evidence of instability. They came out at q = (0, 0.5, 0), 0.52i THz (its cell is too large to follow); q = (0, 0.5, 0.5), 0.49i THz (its cell is too large to follow); q = (0.5, 0, 0), 0.48i THz (its cell is too large to follow); q = (0.5, 0, 0.5), 0.48i THz (its cell is too large to follow).
On the mesh, 0.9% of the modes came out below 0.3i THz. Imaginary modes count as real in what follows.
The zero-point energy is 22.0 meV/atom. The vibrational free energy is -69.6 meV/atom at 300 K and -469.1 at 900 K, with entropies of 5.83 and 9.06 k per atom.

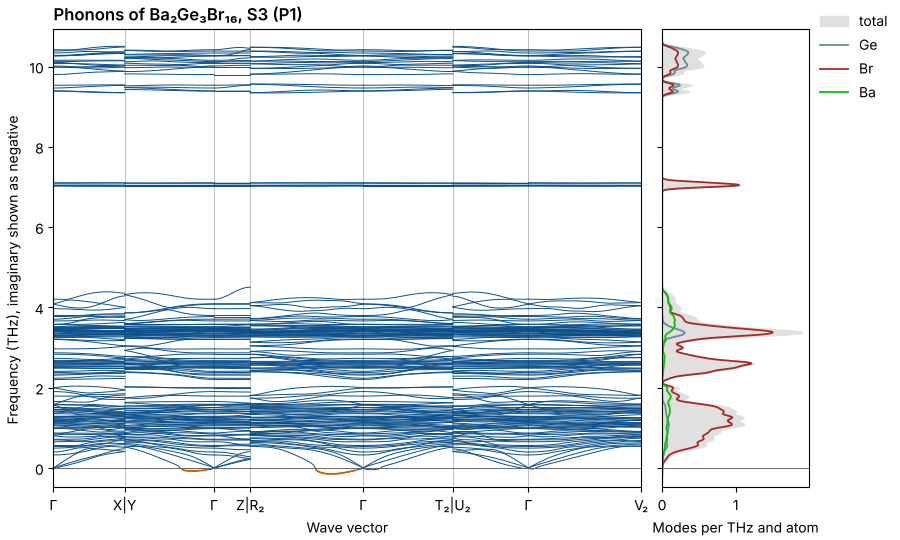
The phonon dispersion of S3, at +1.5 meV/atom, and its density of states by element, from finite displacements in a supercell of 336 atoms in the learned potential, with no splitting of longitudinal and transverse optical modes at Γ. A branch dips to 0.15i THz, but only where it is interpolated: at the wave vectors that the supercell holds, none is imaginary. The search's smaller supercell had given 0.52i THz at q = (0, 0.5, 0), which this one doesn't bear out. The top tenth of the frequency range, which ends near 10.5 THz, is 61% Ge and 39% Br by kinetic energy, and the lowest 15% of the modes are 81% Br.
